# Inelastic neutron scattering: KTl2Zn12Ag6Au3F36, polymorph F1

The nominal charges in KTl2Zn12Ag6Au3F36 are K +1, Tl +1, Zn +2, Ag +1, Au +1 and F -1.

The phonons here are calculated in the learned interatomic potential that was used for the structure search.

A neutron that creates a phonon loses that phonon's energy, so the scattering at each momentum transfer Q maps the spectrum. For one mode of angular frequency ω and eigenvector e, the strength is |Σ b·exp(−Q·U·Q/2)·(Q·e)/√m|²·(n + 1)·ħ/(2ω). Σ runs over the primitive cell's N atoms, b is the natural element's coherent scattering length in pymatgen's table, U the atom's mean square displacement, m its mass and n the mode's occupation. The dynamical matrix is taken at Q with the atoms' positions in its phases, so e already holds the phase factor through which the atoms interfere. S(Q, E) is the sum of the strengths in an energy bin, averaged over the directions of Q, and divided by N and by the bin's width. Modes under 0.1 THz are left out.

Polymorph F1's values are those of ordering F1-65 (P1, 60 atoms) alone. It stands for 100% of the weight at 300 K, which is its own and that of any other orderings that weren't calculated and are assigned to it. It is periodic, so disorder among the sites isn't included.

## Polymorph F1

The phonons are the learned potential's, from a supercell of 3120 atoms. In each of 40 shells of Q, 0.25 1/Å thick, 100 vectors were drawn at random. The table gives S(Q, E) in thousandths of fm² per meV and atom, averaged over ranges of Q in 1/Å. Empty rows are skipped. Below the optical modes the scattering comes from few of the vectors, and is the least sure. Warming fills the low modes, but its thermal factor also weakens every one-phonon line, so the warm spectrum can lie under the cold one at high energies.

| Energy (meV) | 20 K, Q 0 to 2 | 20 K, Q 2 to 4 | 20 K, Q 4 to 6 | 20 K, Q 6 to 8 | 20 K, Q 8 to 10 | 300 K, Q 2 to 10 |
| --- | --- | --- | --- | --- | --- | --- |
| 0.0 to 1.7 | 0.4 | 7.5 | 14.6 | 43.8 | 27.0 | 149.2 |
| 1.7 to 3.5 | 1.7 | 30.8 | 56.0 | 126.1 | 170.2 | 300.2 |
| 3.5 to 5.2 | 3.1 | 38.5 | 95.0 | 191.9 | 258.1 | 371.7 |
| 5.2 to 6.9 | 2.9 | 40.9 | 95.4 | 192.7 | 255.0 | 322.4 |
| 6.9 to 8.7 | 2.9 | 42.6 | 96.2 | 189.4 | 267.3 | 280.8 |
| 8.7 to 10.4 | 2.1 | 24.7 | 56.7 | 106.7 | 145.7 | 139.2 |
| 10.4 to 12.2 | 1.5 | 25.3 | 55.1 | 111.4 | 150.1 | 133.9 |
| 12.2 to 13.9 | 2.1 | 29.6 | 64.0 | 131.9 | 185.3 | 145.9 |
| 13.9 to 15.6 | 1.9 | 28.8 | 64.7 | 132.5 | 185.4 | 133.4 |
| 15.6 to 17.4 | 1.8 | 26.4 | 62.8 | 122.9 | 157.7 | 110.3 |
| 17.4 to 19.1 | 1.9 | 23.9 | 55.5 | 105.6 | 138.2 | 89.6 |
| 19.1 to 20.8 | 2.7 | 26.8 | 66.2 | 113.6 | 164.0 | 95.3 |
| 20.8 to 22.6 | 3.0 | 26.6 | 66.4 | 124.0 | 177.0 | 95.2 |
| 22.6 to 24.3 | 2.9 | 25.2 | 63.4 | 111.3 | 167.0 | 86.1 |
| 24.3 to 26.0 | 2.4 | 18.2 | 46.3 | 81.1 | 116.9 | 59.1 |
| 26.0 to 27.8 | 1.7 | 14.9 | 39.3 | 70.6 | 97.1 | 49.0 |
| 27.8 to 29.5 | 2.0 | 16.2 | 41.4 | 77.7 | 108.9 | 51.7 |
| 29.5 to 31.3 | 2.1 | 17.2 | 44.6 | 77.8 | 109.5 | 52.0 |
| 31.3 to 33.0 | 2.1 | 16.6 | 47.5 | 78.5 | 114.6 | 52.8 |
| 33.0 to 34.7 | 1.8 | 14.3 | 38.0 | 65.1 | 96.3 | 42.8 |
| 34.7 to 36.5 | 1.4 | 10.7 | 28.1 | 48.7 | 77.0 | 32.1 |
| 36.5 to 38.2 | 1.4 | 9.2 | 25.0 | 43.5 | 64.1 | 27.5 |
| 38.2 to 39.9 | 1.2 | 8.8 | 22.2 | 36.3 | 56.9 | 24.3 |
| 39.9 to 41.7 | 1.7 | 10.4 | 27.5 | 42.3 | 66.6 | 28.3 |
| 41.7 to 43.4 | 2.2 | 10.5 | 30.8 | 50.4 | 72.8 | 31.0 |
| 43.4 to 45.2 | 2.0 | 8.8 | 25.3 | 40.8 | 60.4 | 25.1 |
| 45.2 to 46.9 | 1.2 | 5.1 | 14.0 | 25.1 | 39.2 | 15.5 |
| 46.9 to 48.6 | 1.7 | 7.0 | 17.4 | 31.2 | 47.6 | 19.0 |
| 48.6 to 50.4 | 1.7 | 7.0 | 18.0 | 30.6 | 49.5 | 19.0 |
| 50.4 to 52.1 | 1.1 | 4.5 | 13.0 | 19.0 | 30.2 | 11.7 |
| 52.1 to 53.8 | 1.3 | 5.1 | 14.7 | 21.7 | 34.8 | 13.2 |
| 53.8 to 55.6 | 1.2 | 4.2 | 10.0 | 17.7 | 27.8 | 10.4 |
| 55.6 to 57.3 | 1.5 | 6.1 | 15.1 | 25.5 | 37.9 | 14.9 |
| 57.3 to 59.0 | 1.3 | 4.4 | 11.2 | 20.1 | 27.8 | 11.2 |
| 59.0 to 60.8 | 0.7 | 2.7 | 6.7 | 11.0 | 15.3 | 6.4 |
| 60.8 to 62.5 | 0.8 | 2.5 | 7.0 | 13.2 | 18.1 | 6.8 |
| 62.5 to 64.3 | 0.3 | 1.6 | 4.0 | 7.0 | 11.3 | 3.8 |
| 64.3 to 66.0 | 0.3 | 1.2 | 3.2 | 4.4 | 6.0 | 2.5 |
| 66.0 to 67.7 | 0.1 | 0.3 | 0.9 | 1.6 | 2.5 | 0.8 |

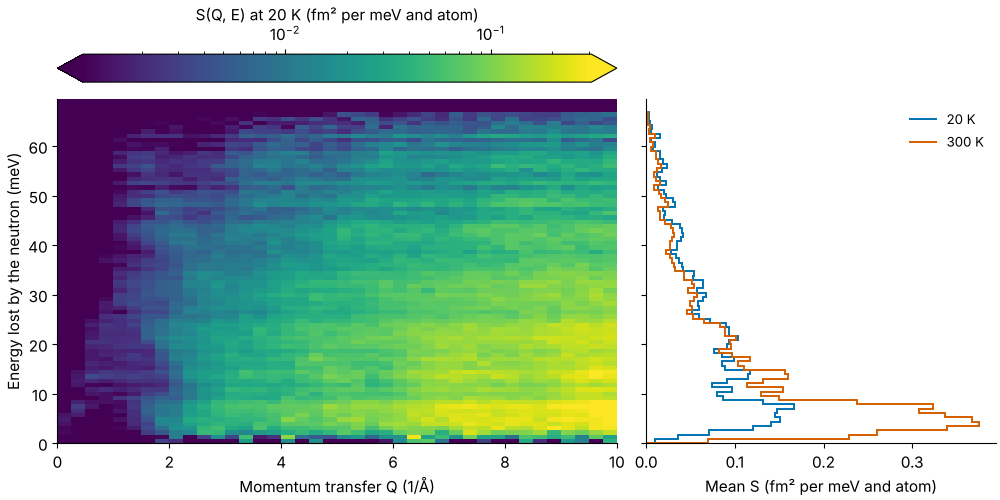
The coherent one-phonon scattering by a powder of F1 at 20 K (left, on a logarithmic scale), and its mean over Q from 2 to 10 1/Å at two temperatures (right). The speckle comes from sampling 100 vectors in each shell of Q.

These are the peaks of the mean spectrum at 20 K. A peak is a bin, 0.87 meV wide, that stands over three combined standard errors above the dip between it and any higher one. The search starts after the first bin that lies wholly above 0.1 THz, and at most the ten highest are listed.

| Energy (meV) | THz | S (fm² per meV and atom) | Standard error of S over ten batches of directions |
| --- | --- | --- | --- |
| 7.4 | 1.78 | 0.1663 | ±0.0025 |
| 10.9 | 2.62 | 0.0965 | ±0.0033 |
| 14.3 | 3.46 | 0.1174 | ±0.0015 |
| 16.9 | 4.09 | 0.0995 | ±0.0023 |
| 21.3 | 5.14 | 0.1036 | ±0.0025 |
| 30.0 | 7.24 | 0.0672 | ±0.0016 |
| 31.7 | 7.66 | 0.0645 | ±0.0013 |
| 42.1 | 10.18 | 0.0414 | ±0.0005 |
| 48.2 | 11.65 | 0.0330 | ±0.0008 |
| 56.0 | 13.54 | 0.0231 | ±0.0006 |

## Limits

As a test, six supercells were drawn from the harmonic phonons' own distribution of displacements, with zero-point motion. This is the rms force that the harmonic constants miss in them, as a share of the whole, at the first of 100, 300 and 600 K where it passes 40%. The test's supercell is smaller than the phonons', and has harmonic constants of its own. A large share need not shift an element's mean frequency much.

| T (K) | All atoms of F1 | Tl | K | Au | Ag | Zn | F |
| --- | --- | --- | --- | --- | --- | --- | --- |
| 300 | 39% | 34% | 33% | 26% | 65% | 36% | 36% |
| 600 | 56% | 54% | 44% | 35% | 80% | 48% | 54% |

The bars cover the sampling alone. Incoherent scattering, absorption, scattering by several phonons and the modes' widths are left out, as is which Q and E an instrument can reach. In F1 56% of the rms force at 600 K isn't harmonic, so its values at that temperature and above are rough. For Ag in F1 65% of the rms force isn't harmonic at 300 K, so that element's motion is rough from there. No separate long-range electric term is added to the phonons, so the splitting of longitudinal from transverse optical modes is missing at Γ and rough near it.
